# The search for the structures of Sr2Eu2MnMo12Pb7O36

The nominal charges in Sr2Eu2MnMo12Pb7O36 are Sr +2, Eu +2, Mn +2, Mo +4, Pb +2 and O -2. A search relaxed 30448 starts, in cells of up to 60 atoms, and found 3303 distinct states, numbered from the lowest. These energies come from a learned interatomic potential, not from DFT, and are for static structures at zero pressure. They are in meV per atom above the lowest state. A structure is given by its space group, its conventional cell in Å and degrees, and one atom of each site, with its Wyckoff position and fractional coordinates. Wave vectors and meshes refer to the primitive cell that was calculated, which isn't always the one printed. An atom's neighbours are those within 1.2 times the distance of its nearest, with each distance scaled by the two atoms' covalent radii, and any within the sum of those radii.

## The course of the search

Of the states, 21 lie within 5 meV/atom of the lowest, 403 within 10, 1602 within 25, 2436 within 50 and 2749 within 100. After the first search, 3 more lineages each began from starts of their own, and then all were merged. Before the merger the first search ended at 0.0 meV/atom, and the others at +20.6, +5.7 and +20.6. No start reached the lowest state directly: it came from changing or reordering another, so a lower state may well exist. Within 50 meV/atom of it, starts reached 2407 states, 1664 of them only once and 311 twice. By the Chao1 estimate about 4435 more in that range were missed.

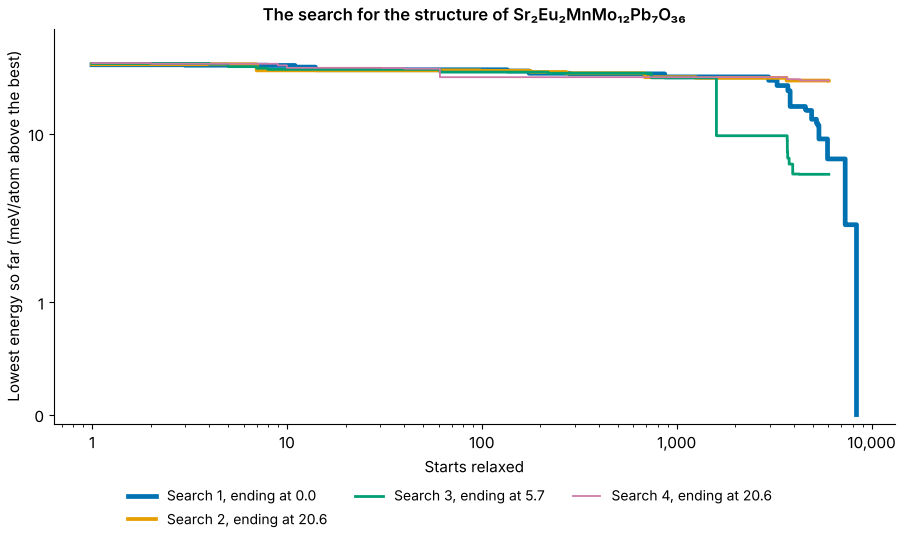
The lowest energy against the number of starts in 4 independent searches, which ended at 0.0, 20.6, 5.7 and 20.6 meV/atom above the lowest state. The first search's last step came from reordering its atoms. They were then merged, and 3,960 more starts, not shown, found nothing lower. The energy axis is linear up to 1 meV/atom and logarithmic above.

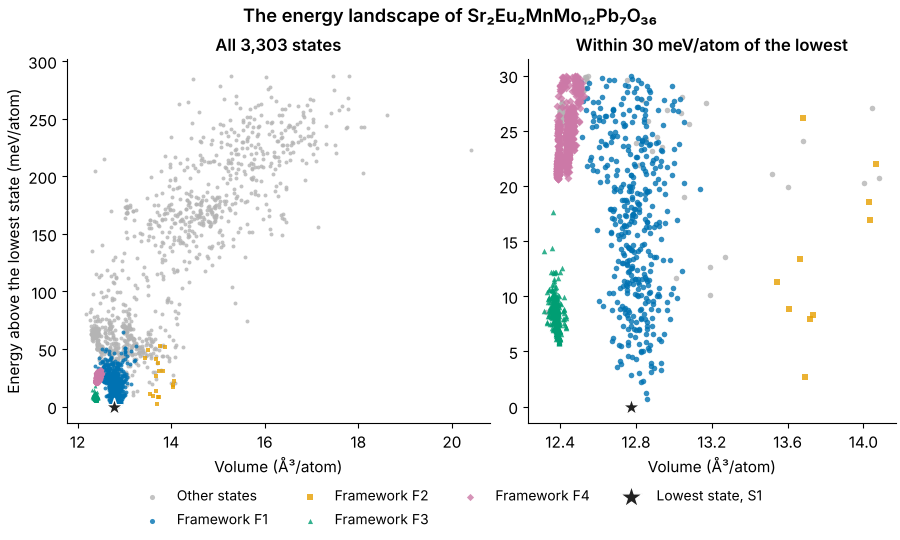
The energy and volume of the 3,303 states that the search relaxed fully, of which 2,134 lie within 30 meV/atom of the lowest. The lowest, S1, has space group P1 and 12.78 Å³/atom. Only the lower starts were followed to the end, so high states are under-counted. A framework's colour marks any state that loosely matches its geometry, in a cell of any size.

## The low-lying structures

S1, with 60 atoms in the cell that was calculated:
P1; a 7.674, b 9.029, c 12.441, α 75.6, β 86.0, γ 66.8
Sr 0.425 0.844 0.839
Sr 0.442 0.490 0.835
Eu 0.557 0.191 0.160
Eu 0.590 0.822 0.149
Mn 0.491 0.514 0.241
Mo 0.632 0.200 0.442
Mo 0.169 0.543 0.053
Mo 0.354 0.125 0.533
Mo 0.886 0.801 0.964
Mo 0.632 0.925 0.435
Mo 0.167 0.187 0.036
Mo 0.363 0.750 0.561
Mo 0.861 0.450 0.962
Mo 0.634 0.552 0.464
Mo 0.151 0.845 0.048
Mo 0.357 0.473 0.562
Mo 0.888 0.146 0.959
Pb 0.000 0.016 0.665
Pb 0.528 0.141 0.817
Pb 0.968 0.323 0.310
Pb 0.854 0.722 0.699
Pb 0.174 0.947 0.298
Pb 0.003 0.355 0.684
Pb 0.005 0.656 0.343
O 0.706 0.270 0.285
O 0.313 0.430 0.189
O 0.234 0.104 0.688
O 0.734 0.891 0.812
O 0.691 0.342 0.019
O 0.189 0.358 0.505
O 0.332 0.975 0.997
O 0.827 0.981 0.484
O 0.533 0.207 0.595
O 0.044 0.278 0.879
O 0.435 0.155 0.369
O 0.010 0.054 0.118
O 0.718 0.915 0.284
O 0.342 0.069 0.180
O 0.266 0.765 0.705
O 0.717 0.577 0.823
O 0.702 0.012 0.016
O 0.197 0.013 0.506
O 0.338 0.650 0.986
O 0.803 0.661 0.486
O 0.542 0.873 0.594
O 0.037 0.943 0.887
O 0.460 0.798 0.405
O 0.983 0.724 0.128
O 0.730 0.576 0.297
O 0.327 0.755 0.193
O 0.256 0.433 0.702
O 0.737 0.243 0.816
O 0.711 0.680 0.016
O 0.170 0.697 0.506
O 0.332 0.319 0.000
O 0.805 0.317 0.487
O 0.558 0.520 0.631
O 0.033 0.600 0.905
O 0.455 0.465 0.409
O 0.009 0.386 0.104
Sr has 8 O at 2.45–2.89 Å; Eu has 7 or 8 O at 2.27–2.68 Å; Mn has 5 O at 1.99–2.31 Å; Mo has 6 O at 1.86–2.22 Å; Pb has 2 to 5 O at 2.14–2.68 Å (uncounted ones from 2.65); Mo–Mo contacts of 2.50–2.67 Å.
Volume 12.78 Å³/atom. Energy 0.0 meV/atom.
By those neighbours, the Sr polyhedra share faces with one another and form isolated groups; the Eu polyhedra share faces with one another and form isolated groups; no two Mn share an anion; the Mo polyhedra share edges with one another and form chains; the Pb polyhedra share corners with one another and form isolated groups. All the bonds between cations and anions together form a three-dimensional network.

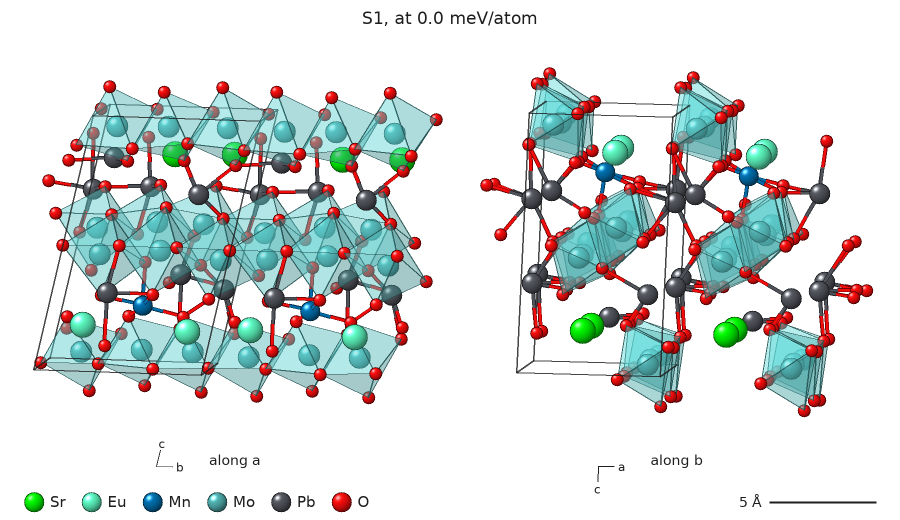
S1, at 0.0 meV/atom, seen along a (left) and along b (right), with its conventional cell outlined. Polyhedra are drawn round Mo, and the bonds of Sr and Eu are left out.

S2, with 60 atoms in the cell that was calculated:
P1; a 7.719, b 9.066, c 12.371, α 75.7, β 86.7, γ 67.0
Sr 0.421 0.845 0.844
Sr 0.431 0.493 0.840
Eu 0.558 0.185 0.172
Eu 0.592 0.820 0.157
Mn 0.500 0.509 0.253
Mo 0.632 0.196 0.453
Mo 0.170 0.538 0.064
Mo 0.358 0.122 0.542
Mo 0.880 0.804 0.976
Mo 0.632 0.922 0.446
Mo 0.168 0.185 0.042
Mo 0.361 0.749 0.569
Mo 0.858 0.455 0.970
Mo 0.627 0.554 0.473
Mo 0.165 0.820 0.060
Mo 0.355 0.474 0.569
Mo 0.869 0.172 0.963
Pb 0.999 0.020 0.664
Pb 0.520 0.141 0.826
Pb 0.965 0.321 0.330
Pb 0.851 0.721 0.712
Pb 0.176 0.949 0.307
Pb 0.004 0.360 0.681
Pb 0.005 0.653 0.360
O 0.711 0.261 0.297
O 0.331 0.314 0.007
O 0.234 0.105 0.696
O 0.727 0.894 0.825
O 0.689 0.345 0.033
O 0.188 0.356 0.511
O 0.329 0.973 0.003
O 0.826 0.977 0.498
O 0.532 0.205 0.606
O 0.035 0.290 0.885
O 0.436 0.152 0.378
O 0.015 0.046 0.112
O 0.717 0.913 0.294
O 0.342 0.065 0.187
O 0.259 0.766 0.713
O 0.707 0.581 0.834
O 0.702 0.021 0.027
O 0.194 0.013 0.512
O 0.336 0.647 0.990
O 0.804 0.665 0.497
O 0.539 0.872 0.605
O 0.031 0.953 0.911
O 0.459 0.803 0.412
O 0.990 0.713 0.140
O 0.723 0.574 0.306
O 0.328 0.750 0.201
O 0.251 0.434 0.709
O 0.733 0.245 0.825
O 0.708 0.674 0.028
O 0.169 0.697 0.509
O 0.325 0.426 0.195
O 0.809 0.305 0.498
O 0.553 0.521 0.641
O 0.025 0.598 0.915
O 0.458 0.454 0.418
O 0.015 0.381 0.112
Sr has 8 O at 2.46–2.95 Å (uncounted ones from 3.02); Eu has 7 or 8 O at 2.25–2.65 Å; Mn has 5 O at 2.02–2.20 Å; Mo has 6 O at 1.88–2.22 Å; Pb has 2 or 4 O at 2.19–2.70 Å (uncounted ones from 2.65); Mo–Mo contacts of 2.51–2.67 Å.
Volume 12.86 Å³/atom. Energy +0.7 meV/atom.
By those neighbours, the Sr polyhedra share faces with one another and form isolated groups; the Eu polyhedra share faces with one another and form isolated groups; no two Mn share an anion; the Mo polyhedra share edges with one another and form chains; the Pb polyhedra share corners with one another and form isolated groups. All the bonds between cations and anions together form a three-dimensional network.

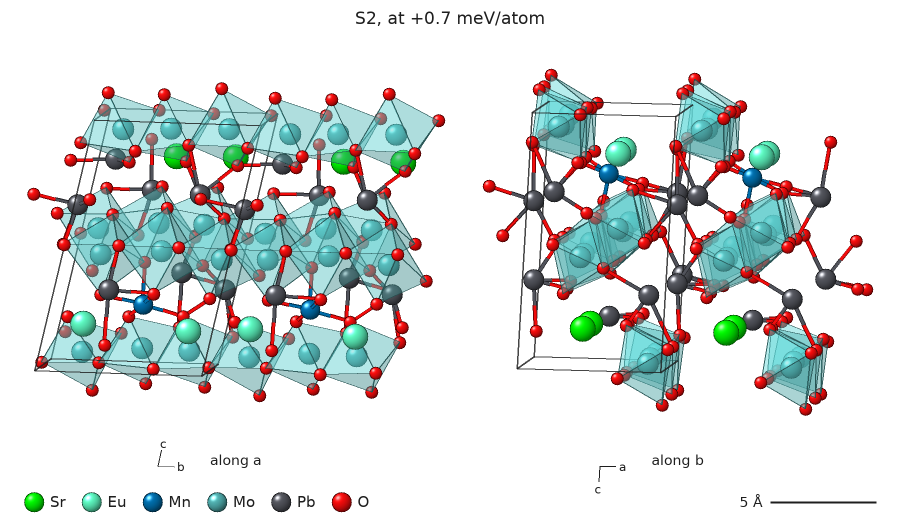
S2, at +0.7 meV/atom, seen along a (left) and along b (right), with its conventional cell outlined. Polyhedra are drawn round Mo, and the bonds of Sr and Eu are left out.

S3, with 60 atoms in the cell that was calculated:
P1; a 7.727, b 9.065, c 12.366, α 75.6, β 86.4, γ 66.9
Sr 0.418 0.840 0.843
Sr 0.432 0.485 0.840
Eu 0.552 0.179 0.171
Eu 0.591 0.814 0.158
Mn 0.502 0.501 0.247
Mo 0.631 0.189 0.451
Mo 0.167 0.532 0.063
Mo 0.362 0.113 0.541
Mo 0.879 0.797 0.976
Mo 0.634 0.916 0.440
Mo 0.166 0.177 0.042
Mo 0.362 0.743 0.567
Mo 0.856 0.449 0.969
Mo 0.630 0.545 0.470
Mo 0.163 0.814 0.060
Mo 0.359 0.464 0.569
Mo 0.868 0.165 0.963
Pb 0.002 0.012 0.659
Pb 0.523 0.134 0.822
Pb 0.964 0.314 0.321
Pb 0.846 0.715 0.710
Pb 0.170 0.939 0.307
Pb 0.009 0.352 0.682
Pb 0.030 0.621 0.367
O 0.711 0.255 0.293
O 0.328 0.308 0.008
O 0.235 0.098 0.693
O 0.728 0.886 0.824
O 0.687 0.338 0.033
O 0.183 0.364 0.511
O 0.327 0.968 0.002
O 0.825 0.969 0.496
O 0.531 0.206 0.605
O 0.035 0.282 0.885
O 0.436 0.146 0.375
O 0.013 0.039 0.111
O 0.711 0.909 0.291
O 0.337 0.058 0.187
O 0.262 0.758 0.711
O 0.705 0.574 0.834
O 0.700 0.014 0.026
O 0.191 0.000 0.509
O 0.335 0.640 0.990
O 0.802 0.652 0.493
O 0.539 0.860 0.601
O 0.030 0.946 0.911
O 0.458 0.789 0.410
O 0.988 0.706 0.140
O 0.722 0.564 0.302
O 0.326 0.741 0.199
O 0.254 0.428 0.709
O 0.733 0.239 0.824
O 0.706 0.668 0.028
O 0.171 0.688 0.510
O 0.320 0.421 0.195
O 0.804 0.309 0.495
O 0.558 0.514 0.638
O 0.023 0.591 0.915
O 0.456 0.456 0.415
O 0.012 0.374 0.112
Sr has 7 or 8 O at 2.45–2.91 Å (uncounted ones from 2.96); Eu has 7 or 8 O at 2.26–2.61 Å; Mn has 5 O at 2.02–2.19 Å; Mo has 6 O at 1.87–2.21 Å; Pb has 3 or 4 O at 2.18–2.69 Å (uncounted ones from 2.71); Mo–Mo contacts of 2.50–2.68 Å.
Volume 12.85 Å³/atom. Energy +1.3 meV/atom.
By those neighbours, the Sr polyhedra share faces with one another and form isolated groups; the Eu polyhedra share faces with one another and form isolated groups; no two Mn share an anion; the Mo polyhedra share edges with one another and form chains; the Pb polyhedra share corners with one another and form isolated groups. All the bonds between cations and anions together form a three-dimensional network.

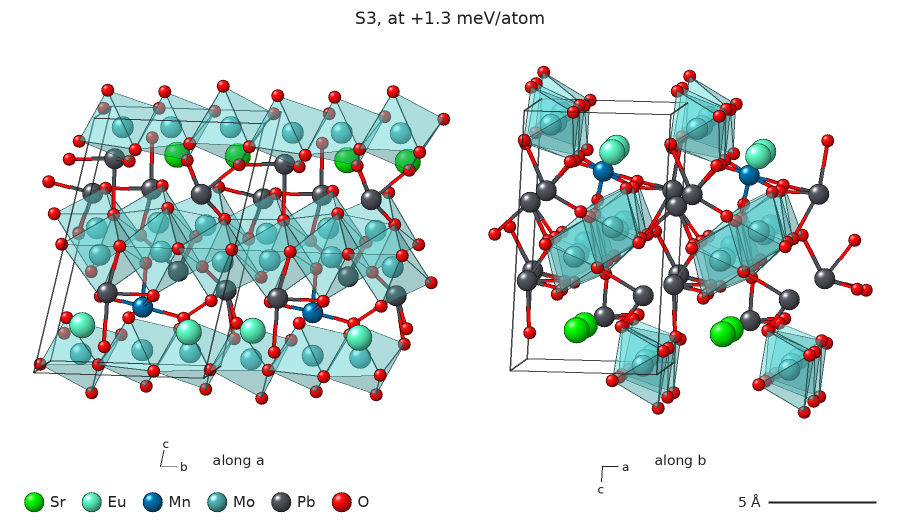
S3, at +1.3 meV/atom, seen along a (left) and along b (right), with its conventional cell outlined. Polyhedra are drawn round Mo, and the bonds of Sr and Eu are left out.

S4, with 60 atoms in the cell that was calculated:
P1; a 7.702, b 9.046, c 12.403, α 75.7, β 86.5, γ 66.9
Sr 0.420 0.848 0.843
Sr 0.432 0.495 0.840
Eu 0.556 0.191 0.169
Eu 0.589 0.823 0.159
Mn 0.493 0.514 0.251
Mo 0.631 0.200 0.450
Mo 0.167 0.543 0.061
Mo 0.356 0.125 0.540
Mo 0.882 0.805 0.971
Mo 0.631 0.926 0.442
Mo 0.166 0.188 0.042
Mo 0.361 0.752 0.567
Mo 0.856 0.455 0.967
Mo 0.626 0.556 0.471
Mo 0.156 0.836 0.056
Mo 0.355 0.476 0.568
Mo 0.877 0.162 0.963
Pb 0.998 0.022 0.664
Pb 0.522 0.144 0.822
Pb 0.963 0.324 0.326
Pb 0.849 0.725 0.705
Pb 0.174 0.950 0.305
Pb 0.003 0.362 0.682
Pb 0.008 0.653 0.358
O 0.706 0.267 0.293
O 0.328 0.319 0.006
O 0.232 0.108 0.693
O 0.729 0.895 0.819
O 0.688 0.346 0.028
O 0.186 0.360 0.510
O 0.327 0.977 0.002
O 0.826 0.981 0.493
O 0.531 0.208 0.603
O 0.038 0.287 0.884
O 0.433 0.156 0.375
O 0.010 0.054 0.118
O 0.715 0.918 0.291
O 0.341 0.070 0.186
O 0.260 0.768 0.711
O 0.710 0.582 0.831
O 0.702 0.015 0.023
O 0.194 0.016 0.511
O 0.335 0.651 0.990
O 0.804 0.668 0.494
O 0.540 0.875 0.601
O 0.030 0.949 0.900
O 0.458 0.806 0.411
O 0.984 0.721 0.135
O 0.721 0.577 0.304
O 0.326 0.754 0.199
O 0.251 0.436 0.708
O 0.730 0.249 0.824
O 0.708 0.685 0.023
O 0.168 0.699 0.508
O 0.318 0.431 0.193
O 0.808 0.309 0.494
O 0.554 0.523 0.638
O 0.027 0.604 0.912
O 0.455 0.458 0.417
O 0.009 0.388 0.109
Sr has 8 O at 2.47–2.91 Å; Eu has 7 or 8 O at 2.28–2.67 Å; Mn has 5 O at 2.00–2.22 Å; Mo has 6 O at 1.88–2.22 Å; Pb has 2 to 4 O at 2.16–2.74 Å (uncounted ones from 2.63); Mo–Mo contacts of 2.51–2.88 Å.
Volume 12.82 Å³/atom. Energy +2.3 meV/atom.
By those neighbours, the Sr polyhedra share faces with one another and form isolated groups; the Eu polyhedra share faces with one another and form isolated groups; no two Mn share an anion; the Mo polyhedra share edges with one another and form chains; the Pb polyhedra share corners with one another and form isolated groups. All the bonds between cations and anions together form a three-dimensional network.

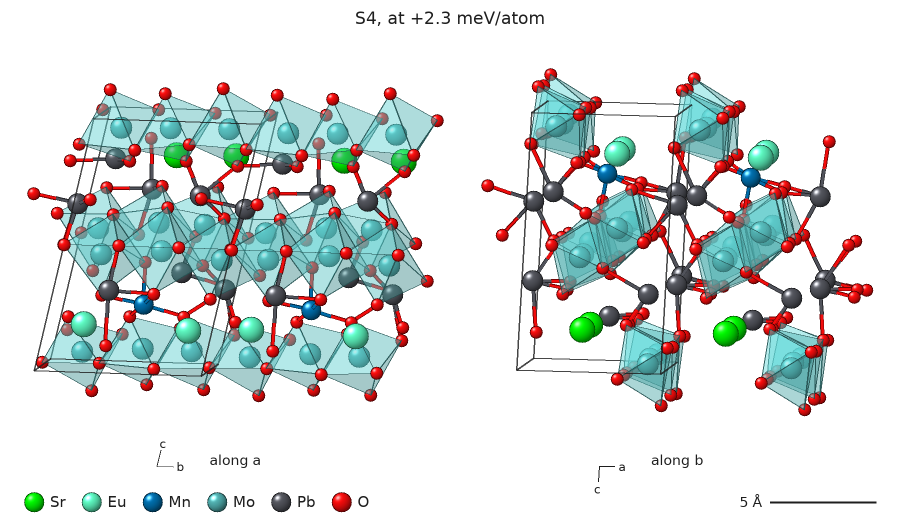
S4, at +2.3 meV/atom, seen along a (left) and along b (right), with its conventional cell outlined. Polyhedra are drawn round Mo, and the bonds of Sr and Eu are left out.

S5, with 60 atoms in the cell that was calculated:
P1; a 7.709, b 9.073, c 12.364, α 75.7, β 86.2, γ 66.9
Sr 0.423 0.845 0.833
Sr 0.433 0.494 0.830
Eu 0.553 0.188 0.161
Eu 0.585 0.824 0.145
Mn 0.502 0.510 0.239
Mo 0.631 0.197 0.442
Mo 0.172 0.538 0.054
Mo 0.355 0.124 0.532
Mo 0.882 0.803 0.966
Mo 0.630 0.923 0.435
Mo 0.166 0.186 0.034
Mo 0.359 0.750 0.559
Mo 0.859 0.455 0.961
Mo 0.630 0.552 0.462
Mo 0.167 0.821 0.049
Mo 0.355 0.472 0.559
Mo 0.869 0.173 0.955
Pb 0.997 0.021 0.659
Pb 0.517 0.138 0.832
Pb 0.968 0.325 0.308
Pb 0.852 0.722 0.705
Pb 0.169 0.949 0.295
Pb 0.005 0.359 0.678
Pb 0.002 0.657 0.342
O 0.711 0.264 0.285
O 0.321 0.428 0.188
O 0.728 0.895 0.816
O 0.709 0.675 0.018
O 0.690 0.346 0.027
O 0.189 0.357 0.502
O 0.336 0.963 0.995
O 0.824 0.979 0.486
O 0.530 0.208 0.593
O 0.038 0.289 0.876
O 0.436 0.152 0.367
O 0.015 0.038 0.103
O 0.715 0.912 0.284
O 0.338 0.067 0.179
O 0.257 0.767 0.702
O 0.708 0.580 0.822
O 0.699 0.021 0.016
O 0.193 0.013 0.503
O 0.032 0.952 0.900
O 0.798 0.660 0.486
O 0.537 0.873 0.593
O 0.232 0.106 0.686
O 0.456 0.798 0.402
O 0.988 0.714 0.130
O 0.726 0.574 0.294
O 0.325 0.749 0.192
O 0.253 0.433 0.700
O 0.732 0.246 0.816
O 0.340 0.646 0.980
O 0.168 0.695 0.502
O 0.337 0.320 0.000
O 0.801 0.317 0.487
O 0.552 0.522 0.629
O 0.027 0.599 0.904
O 0.456 0.462 0.406
O 0.015 0.388 0.104
Sr has 7 or 8 O at 2.43–2.93 Å (uncounted ones from 2.96); Eu has 7 or 8 O at 2.24–2.63 Å; Mn has 5 O at 2.01–2.23 Å; Mo has 6 O at 1.87–2.23 Å; Pb has 3 to 5 O at 2.21–2.66 Å; Mo–Mo contacts of 2.52–2.65 Å.
Volume 12.84 Å³/atom. Energy +2.3 meV/atom.
By those neighbours, the Sr polyhedra share faces with one another and form isolated groups; the Eu polyhedra share faces with one another and form isolated groups; no two Mn share an anion; the Mo polyhedra share edges with one another and form chains; the Pb polyhedra share corners with one another and form isolated groups. All the bonds between cations and anions together form a three-dimensional network.

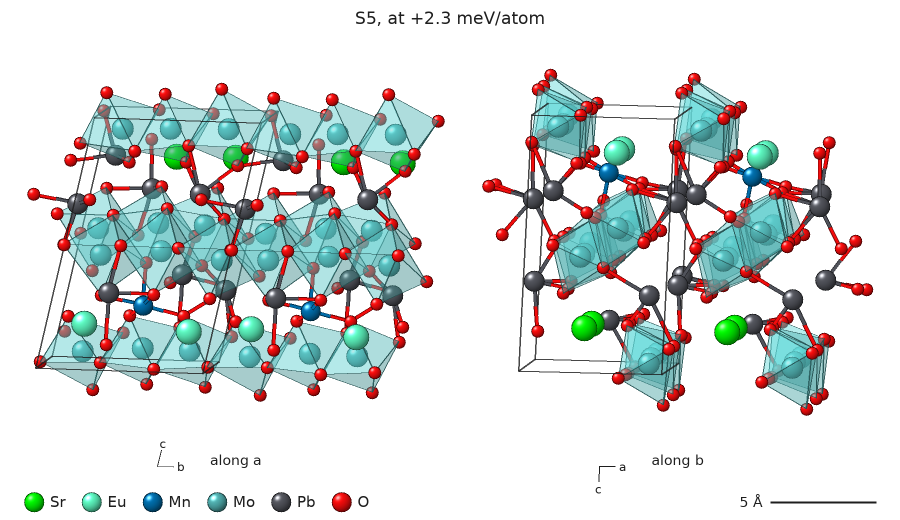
S5, at +2.3 meV/atom, seen along a (left) and along b (right), with its conventional cell outlined. Polyhedra are drawn round Mo, and the bonds of Sr and Eu are left out.

S6, with 60 atoms in the cell that was calculated:
P1; a 8.295, b 8.773, c 12.525, α 72.7, β 89.2, γ 71.4
Sr 0.452 0.876 0.831
Sr 0.568 0.793 0.157
Eu 0.443 0.469 0.828
Eu 0.549 0.189 0.172
Mn 0.283 0.508 0.296
Mo 0.647 0.199 0.437
Mo 0.165 0.535 0.039
Mo 0.393 0.112 0.523
Mo 0.877 0.793 0.977
Mo 0.626 0.911 0.444
Mo 0.156 0.188 0.017
Mo 0.428 0.744 0.547
Mo 0.851 0.446 0.967
Mo 0.658 0.550 0.460
Mo 0.163 0.817 0.043
Mo 0.405 0.462 0.548
Mo 0.860 0.157 0.971
Pb 0.778 0.148 0.721
Pb 0.096 0.931 0.634
Pb 0.944 0.332 0.310
Pb 0.825 0.709 0.715
Pb 0.209 0.952 0.288
Pb 0.087 0.348 0.654
Pb 0.946 0.727 0.331
O 0.710 0.271 0.287
O 0.319 0.414 0.169
O 0.256 0.091 0.667
O 0.738 0.901 0.815
O 0.715 0.314 0.048
O 0.241 0.358 0.474
O 0.288 0.996 0.972
O 0.815 0.984 0.491
O 0.554 0.200 0.588
O 0.984 0.303 0.870
O 0.457 0.146 0.361
O 0.033 0.026 0.103
O 0.711 0.933 0.286
O 0.343 0.073 0.155
O 0.335 0.727 0.704
O 0.676 0.577 0.841
O 0.740 0.968 0.041
O 0.244 0.993 0.487
O 0.305 0.670 0.960
O 0.809 0.666 0.493
O 0.561 0.872 0.611
O 0.994 0.965 0.905
O 0.486 0.789 0.380
O 0.023 0.675 0.133
O 0.775 0.581 0.309
O 0.296 0.738 0.188
O 0.326 0.392 0.697
O 0.670 0.239 0.856
O 0.732 0.655 0.028
O 0.237 0.678 0.496
O 0.296 0.344 0.967
O 0.811 0.312 0.489
O 0.598 0.506 0.626
O 0.991 0.611 0.903
O 0.493 0.463 0.397
O 0.031 0.361 0.097
Sr has 7 O at 2.44–2.89 Å; Eu has 5 or 6 O at 2.22–2.45 Å; Mn has 4 O at 1.98–2.32 Å; Mo has 6 O at 1.89–2.21 Å; Pb has 3 or 4 O at 2.13–2.56 Å; Mo–Mo contacts of 2.49–2.73 Å.
Volume 13.69 Å³/atom. Energy +2.7 meV/atom.
By those neighbours, no two Sr share an anion; no two Eu share an anion; no two Mn share an anion; the Mo polyhedra share edges with one another and form chains; the Pb polyhedra share corners with one another and form isolated groups. All the bonds between cations and anions together form a three-dimensional network.

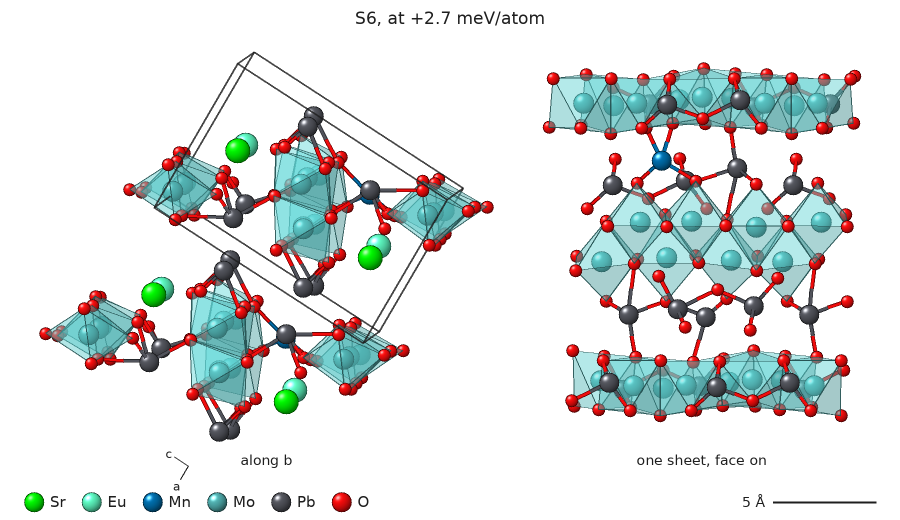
S6, at +2.7 meV/atom, seen along b (left) and as one sheet, face on (right), with its conventional cell outlined. Polyhedra are drawn round Mo, and the bonds of Sr and Eu are left out.

S7, with 60 atoms in the cell that was calculated:
P1; a 7.690, b 9.016, c 12.427, α 75.6, β 85.4, γ 66.7
Sr 0.936 0.052 0.659
Sr 0.454 0.493 0.834
Eu 0.559 0.189 0.162
Eu 0.595 0.818 0.149
Mn 0.491 0.513 0.242
Mo 0.627 0.200 0.441
Mo 0.175 0.541 0.054
Mo 0.347 0.125 0.532
Mo 0.897 0.798 0.963
Mo 0.629 0.924 0.435
Mo 0.171 0.184 0.038
Mo 0.352 0.755 0.562
Mo 0.868 0.447 0.963
Mo 0.629 0.553 0.465
Mo 0.157 0.842 0.050
Mo 0.357 0.472 0.565
Mo 0.895 0.144 0.959
Pb 0.528 0.130 0.834
Pb 0.966 0.324 0.310
Pb 0.848 0.721 0.699
Pb 0.372 0.876 0.818
Pb 0.174 0.947 0.299
Pb 0.010 0.362 0.685
Pb 0.010 0.652 0.347
O 0.708 0.268 0.285
O 0.315 0.428 0.190
O 0.219 0.110 0.685
O 0.765 0.901 0.804
O 0.696 0.340 0.019
O 0.188 0.361 0.506
O 0.337 0.972 0.999
O 0.820 0.981 0.490
O 0.532 0.205 0.596
O 0.053 0.273 0.881
O 0.433 0.154 0.368
O 0.011 0.053 0.119
O 0.719 0.913 0.286
O 0.345 0.066 0.181
O 0.242 0.770 0.702
O 0.734 0.568 0.824
O 0.707 0.010 0.014
O 0.190 0.019 0.502
O 0.346 0.647 0.989
O 0.799 0.661 0.486
O 0.531 0.875 0.593
O 0.052 0.940 0.887
O 0.457 0.799 0.406
O 0.986 0.722 0.128
O 0.726 0.573 0.297
O 0.328 0.753 0.194
O 0.261 0.429 0.707
O 0.744 0.233 0.814
O 0.725 0.677 0.016
O 0.166 0.693 0.506
O 0.340 0.314 0.001
O 0.801 0.314 0.491
O 0.552 0.527 0.632
O 0.044 0.595 0.906
O 0.455 0.464 0.410
O 0.013 0.384 0.106
Sr has 8 or 9 O at 2.49–2.94 Å (uncounted ones from 3.04); Eu has 7 or 8 O at 2.26–2.65 Å; Mn has 5 O at 1.99–2.28 Å; Mo has 6 O at 1.87–2.22 Å; Pb has 3 to 5 O at 2.18–2.71 Å (uncounted ones from 2.77); Mo–Mo contacts of 2.50–2.68 Å.
Volume 12.77 Å³/atom. Energy +2.9 meV/atom.
By those neighbours, the Sr polyhedra share corners with one another and form chains; the Eu polyhedra share faces with one another and form isolated groups; no two Mn share an anion; the Mo polyhedra share edges with one another and form chains; the Pb polyhedra share corners with one another and form isolated groups. All the bonds between cations and anions together form a three-dimensional network.

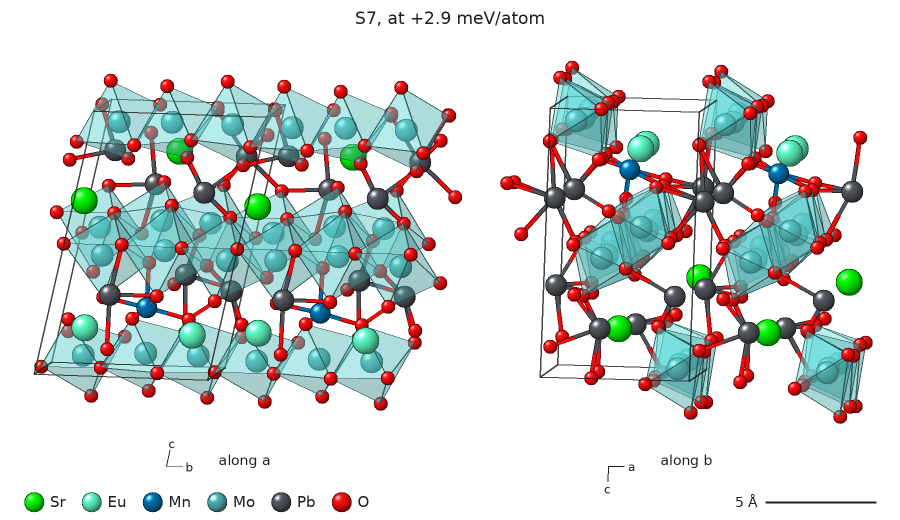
S7, at +2.9 meV/atom, seen along a (left) and along b (right), with its conventional cell outlined. Polyhedra are drawn round Mo, and the bonds of Sr and Eu are left out.

S8, with 60 atoms in the cell that was calculated:
P1; a 7.695, b 9.032, c 12.398, α 75.8, β 86.2, γ 67.1
Sr 0.425 0.842 0.836
Sr 0.435 0.490 0.832
Eu 0.554 0.185 0.162
Eu 0.586 0.821 0.148
Mn 0.501 0.508 0.239
Mo 0.635 0.196 0.439
Mo 0.169 0.538 0.053
Mo 0.362 0.119 0.533
Mo 0.881 0.801 0.966
Mo 0.633 0.921 0.432
Mo 0.167 0.183 0.033
Mo 0.365 0.746 0.560
Mo 0.859 0.454 0.960
Mo 0.631 0.553 0.459
Mo 0.166 0.820 0.051
Mo 0.362 0.468 0.561
Mo 0.871 0.170 0.954
Pb 0.005 0.013 0.660
Pb 0.524 0.137 0.819
Pb 0.979 0.332 0.313
Pb 0.851 0.719 0.700
Pb 0.155 0.959 0.302
Pb 0.010 0.355 0.676
Pb 0.023 0.651 0.342
O 0.710 0.262 0.285
O 0.320 0.427 0.186
O 0.239 0.101 0.688
O 0.733 0.891 0.814
O 0.688 0.344 0.023
O 0.194 0.352 0.505
O 0.330 0.973 0.993
O 0.829 0.977 0.482
O 0.538 0.204 0.594
O 0.040 0.286 0.876
O 0.436 0.151 0.368
O 0.012 0.045 0.103
O 0.713 0.914 0.282
O 0.337 0.065 0.178
O 0.265 0.763 0.705
O 0.710 0.578 0.823
O 0.701 0.020 0.016
O 0.197 0.009 0.505
O 0.338 0.645 0.980
O 0.802 0.660 0.480
O 0.544 0.869 0.593
O 0.033 0.951 0.901
O 0.454 0.798 0.403
O 0.987 0.712 0.130
O 0.710 0.576 0.291
O 0.324 0.748 0.188
O 0.260 0.427 0.702
O 0.737 0.244 0.815
O 0.707 0.674 0.017
O 0.171 0.690 0.508
O 0.331 0.313 0.998
O 0.805 0.318 0.483
O 0.561 0.519 0.629
O 0.027 0.596 0.905
O 0.455 0.460 0.407
O 0.012 0.381 0.103
Sr has 8 O at 2.45–2.91 Å; Eu has 7 or 8 O at 2.27–2.64 Å; Mn has 5 O at 2.01–2.13 Å; Mo has 6 O at 1.88–2.21 Å; Pb has 2 to 5 O at 2.19–2.73 Å (uncounted ones from 2.64); Mo–Mo contacts of 2.52–2.67 Å.
Volume 12.82 Å³/atom. Energy +3.1 meV/atom.
By those neighbours, the Sr polyhedra share faces with one another and form isolated groups; the Eu polyhedra share faces with one another and form isolated groups; no two Mn share an anion; the Mo polyhedra share edges with one another and form chains; the Pb polyhedra share corners with one another and form isolated groups. All the bonds between cations and anions together form a three-dimensional network.

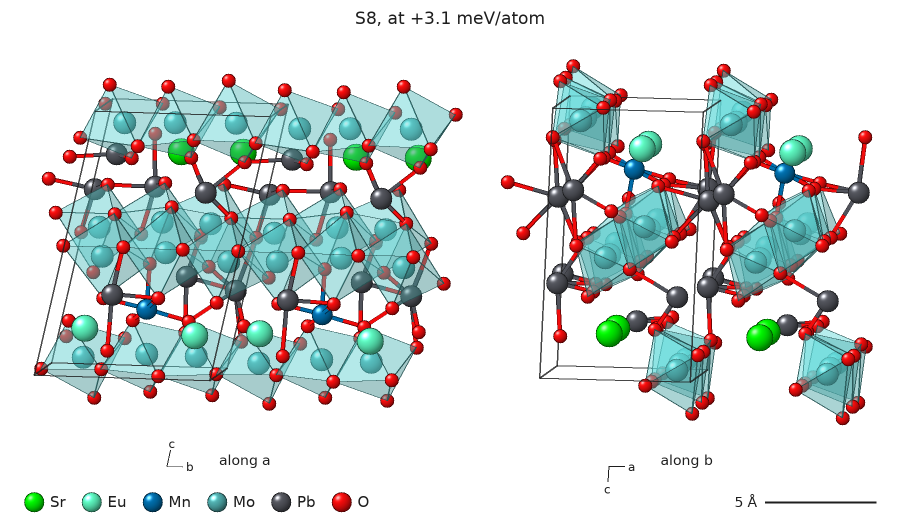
S8, at +3.1 meV/atom, seen along a (left) and along b (right), with its conventional cell outlined. Polyhedra are drawn round Mo, and the bonds of Sr and Eu are left out.

S9, with 60 atoms in the cell that was calculated:
P1; a 7.749, b 9.083, c 12.341, α 75.5, β 86.2, γ 66.9
Sr 0.420 0.849 0.833
Sr 0.434 0.495 0.832
Eu 0.546 0.191 0.162
Eu 0.581 0.826 0.152
Mn 0.499 0.510 0.239
Mo 0.629 0.198 0.442
Mo 0.168 0.540 0.054
Mo 0.360 0.122 0.532
Mo 0.882 0.803 0.966
Mo 0.630 0.926 0.431
Mo 0.162 0.187 0.035
Mo 0.360 0.752 0.559
Mo 0.855 0.457 0.960
Mo 0.628 0.553 0.462
Mo 0.166 0.823 0.051
Mo 0.358 0.472 0.562
Mo 0.865 0.176 0.956
Pb 0.998 0.023 0.649
Pb 0.521 0.140 0.824
Pb 0.959 0.327 0.308
Pb 0.844 0.726 0.698
Pb 0.162 0.951 0.301
Pb 0.008 0.360 0.675
Pb 0.031 0.627 0.361
O 0.708 0.265 0.284
O 0.317 0.431 0.188
O 0.730 0.896 0.813
O 0.708 0.688 0.017
O 0.687 0.348 0.027
O 0.182 0.373 0.503
O 0.330 0.965 0.996
O 0.822 0.978 0.486
O 0.529 0.215 0.596
O 0.033 0.292 0.877
O 0.434 0.156 0.366
O 0.012 0.038 0.103
O 0.705 0.920 0.280
O 0.332 0.069 0.180
O 0.259 0.768 0.703
O 0.706 0.584 0.824
O 0.700 0.015 0.016
O 0.189 0.009 0.500
O 0.027 0.949 0.904
O 0.798 0.662 0.483
O 0.536 0.869 0.592
O 0.232 0.107 0.684
O 0.455 0.798 0.401
O 0.988 0.715 0.130
O 0.716 0.574 0.292
O 0.321 0.750 0.192
O 0.254 0.435 0.703
O 0.732 0.247 0.817
O 0.337 0.649 0.982
O 0.169 0.695 0.503
O 0.333 0.322 0.001
O 0.800 0.319 0.486
O 0.556 0.524 0.630
O 0.025 0.605 0.905
O 0.454 0.465 0.407
O 0.011 0.393 0.103
Sr has 6 or 8 O at 2.44–2.90 Å (uncounted ones from 2.96); Eu has 7 or 8 O at 2.27–2.63 Å; Mn has 5 O at 2.01–2.17 Å; Mo has 6 O at 1.87–2.27 Å; Pb has 3 to 5 O at 2.19–2.70 Å (uncounted ones from 2.73); Mo–Mo contacts of 2.51–2.66 Å.
Volume 12.88 Å³/atom. Energy +3.1 meV/atom.
By those neighbours, the Sr polyhedra share faces with one another and form isolated groups; the Eu polyhedra share faces with one another and form isolated groups; no two Mn share an anion; the Mo polyhedra share edges with one another and form chains; the Pb polyhedra share corners with one another and form isolated groups. All the bonds between cations and anions together form a three-dimensional network.

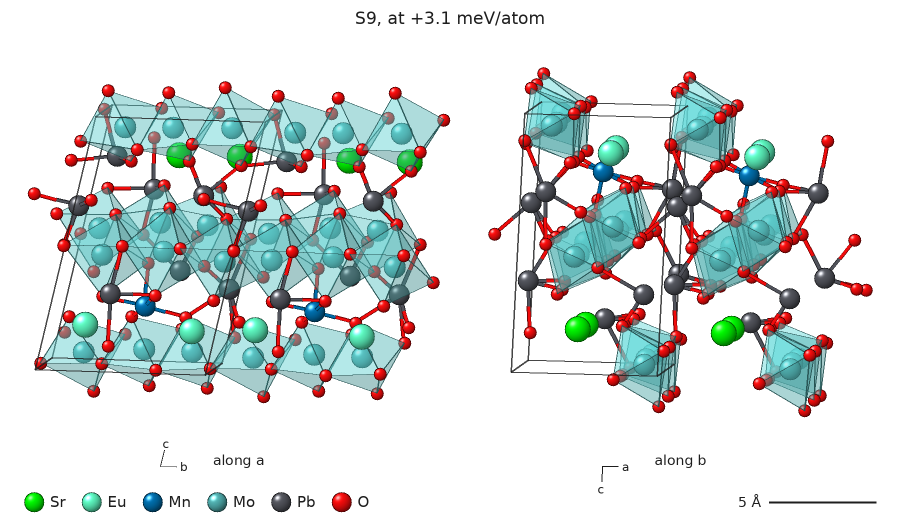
S9, at +3.1 meV/atom, seen along a (left) and along b (right), with its conventional cell outlined. Polyhedra are drawn round Mo, and the bonds of Sr and Eu are left out.

S10, with 60 atoms in the cell that was calculated:
P1; a 7.731, b 9.062, c 12.378, α 75.8, β 85.5, γ 67.4
Sr 0.405 0.852 0.830
Sr 0.420 0.495 0.835
Eu 0.567 0.160 0.187
Eu 0.588 0.515 0.207
Mn 0.529 0.882 0.097
Mo 0.639 0.194 0.452
Mo 0.175 0.536 0.067
Mo 0.365 0.115 0.545
Mo 0.871 0.804 0.989
Mo 0.639 0.917 0.453
Mo 0.158 0.197 0.040
Mo 0.358 0.748 0.568
Mo 0.854 0.457 0.977
Mo 0.639 0.547 0.476
Mo 0.161 0.825 0.055
Mo 0.355 0.474 0.560
Mo 0.856 0.178 0.970
Pb 0.994 0.020 0.663
Pb 0.517 0.145 0.814
Pb 0.020 0.288 0.362
Pb 0.844 0.719 0.722
Pb 0.194 0.931 0.301
Pb 0.007 0.362 0.679
Pb 0.990 0.663 0.345
O 0.732 0.244 0.301
O 0.323 0.319 0.001
O 0.229 0.108 0.695
O 0.714 0.888 0.840
O 0.688 0.343 0.052
O 0.184 0.361 0.507
O 0.310 0.992 0.983
O 0.825 0.978 0.508
O 0.527 0.218 0.604
O 0.022 0.298 0.887
O 0.446 0.142 0.379
O 0.016 0.046 0.110
O 0.736 0.908 0.306
O 0.340 0.067 0.178
O 0.246 0.765 0.711
O 0.695 0.582 0.846
O 0.696 0.024 0.036
O 0.189 0.005 0.514
O 0.332 0.651 0.983
O 0.800 0.657 0.506
O 0.534 0.866 0.612
O 0.013 0.955 0.914
O 0.470 0.792 0.415
O 0.001 0.710 0.145
O 0.776 0.550 0.323
O 0.342 0.758 0.185
O 0.244 0.439 0.702
O 0.723 0.250 0.835
O 0.701 0.665 0.053
O 0.174 0.697 0.506
O 0.342 0.428 0.188
O 0.812 0.306 0.506
O 0.546 0.520 0.639
O 0.015 0.601 0.924
O 0.475 0.464 0.407
O 0.014 0.382 0.119
Sr has 7 O at 2.44–2.79 Å; Eu has 7 O at 2.24–2.65 Å; Mn has 5 O at 2.06–2.23 Å; Mo has 6 O at 1.87–2.22 Å; Pb has 3 to 5 O at 2.19–2.70 Å (uncounted ones from 2.76); Mn–Mo contacts of 2.78 Å; Mo–Mo contacts of 2.51–2.68 Å.
Volume 12.93 Å³/atom. Energy +3.4 meV/atom.
By those neighbours, the Sr polyhedra share faces with one another and form isolated groups; the Eu polyhedra share faces with one another and form isolated groups; no two Mn share an anion; the Mo polyhedra share edges with one another and form chains; the Pb polyhedra share corners with one another and form isolated groups. All the bonds between cations and anions together form a three-dimensional network.

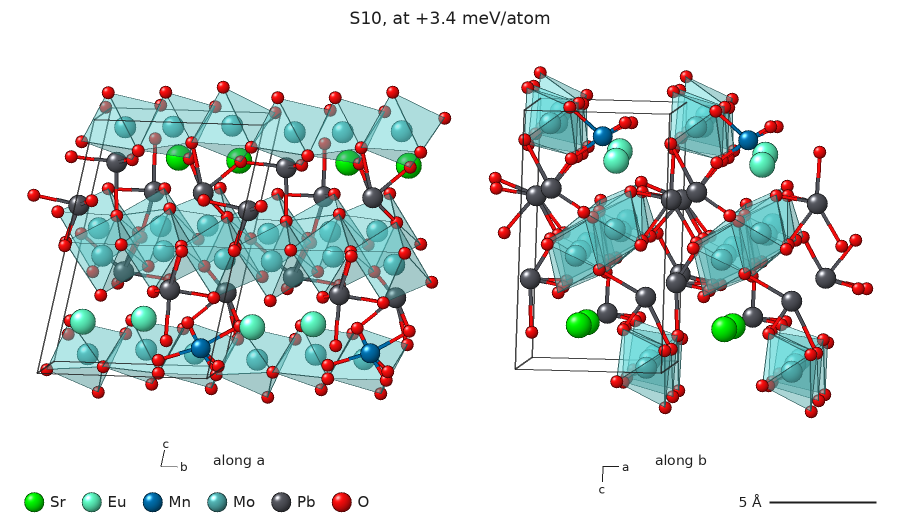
S10, at +3.4 meV/atom, seen along a (left) and along b (right), with its conventional cell outlined. Polyhedra are drawn round Mo, and the bonds of Sr and Eu are left out.

S11, with 60 atoms in the cell that was calculated:
P1; a 7.719, b 9.075, c 12.366, α 75.7, β 85.1, γ 67.2
Sr 0.409 0.851 0.829
Sr 0.423 0.495 0.836
Eu 0.559 0.165 0.182
Eu 0.583 0.517 0.203
Mn 0.528 0.880 0.098
Mo 0.636 0.196 0.451
Mo 0.176 0.535 0.067
Mo 0.359 0.119 0.544
Mo 0.872 0.803 0.988
Mo 0.637 0.917 0.451
Mo 0.156 0.195 0.041
Mo 0.358 0.748 0.568
Mo 0.856 0.456 0.977
Mo 0.639 0.546 0.475
Mo 0.161 0.825 0.054
Mo 0.355 0.473 0.562
Mo 0.857 0.179 0.970
Pb 0.989 0.024 0.665
Pb 0.512 0.142 0.832
Pb 0.008 0.291 0.347
Pb 0.852 0.719 0.725
Pb 0.190 0.929 0.300
Pb 0.003 0.361 0.687
Pb 0.990 0.662 0.342
O 0.732 0.245 0.300
O 0.332 0.323 0.006
O 0.225 0.109 0.696
O 0.715 0.890 0.840
O 0.688 0.345 0.052
O 0.190 0.351 0.508
O 0.315 0.983 0.984
O 0.824 0.979 0.503
O 0.526 0.210 0.604
O 0.026 0.296 0.887
O 0.445 0.143 0.378
O 0.013 0.040 0.111
O 0.733 0.909 0.305
O 0.338 0.065 0.180
O 0.245 0.767 0.710
O 0.700 0.582 0.842
O 0.692 0.025 0.032
O 0.193 0.011 0.514
O 0.336 0.650 0.984
O 0.797 0.658 0.504
O 0.532 0.873 0.610
O 0.014 0.954 0.913
O 0.468 0.792 0.415
O 0.997 0.712 0.145
O 0.774 0.550 0.321
O 0.339 0.758 0.187
O 0.244 0.437 0.704
O 0.725 0.250 0.833
O 0.701 0.666 0.052
O 0.173 0.695 0.508
O 0.339 0.430 0.191
O 0.810 0.306 0.503
O 0.545 0.521 0.639
O 0.018 0.602 0.922
O 0.473 0.463 0.408
O 0.013 0.389 0.120
Sr has 7 O at 2.41–2.78 Å; Eu has 7 or 8 O at 2.23–2.65 Å; Mn has 5 O at 2.04–2.23 Å; Mo has 6 O at 1.88–2.23 Å; Pb has 2 to 5 O at 2.20–2.77 Å (uncounted ones from 2.71); Mo–Mo contacts of 2.52–2.68 Å.
Volume 12.90 Å³/atom. Energy +3.5 meV/atom.
By those neighbours, the Sr polyhedra share faces with one another and form isolated groups; the Eu polyhedra share faces with one another and form isolated groups; no two Mn share an anion; the Mo polyhedra share edges with one another and form chains; the Pb polyhedra share corners with one another and form isolated groups. All the bonds between cations and anions together form a three-dimensional network.

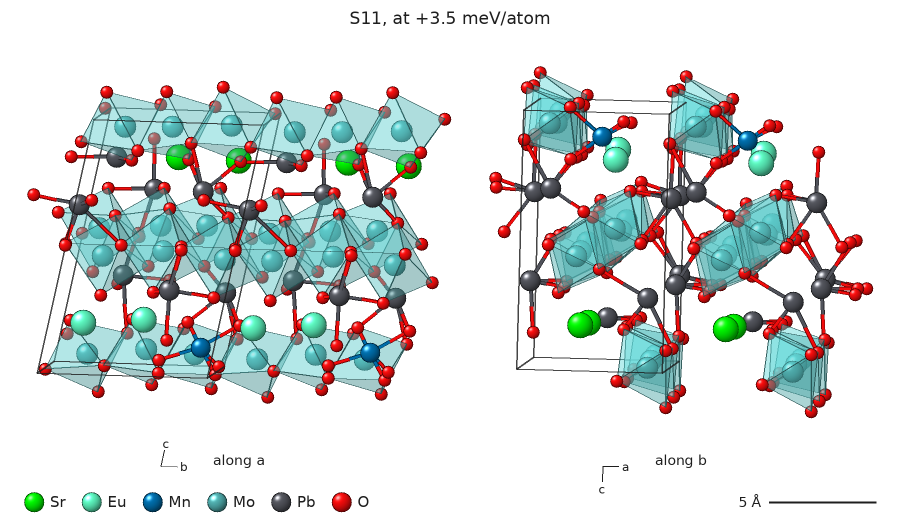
S11, at +3.5 meV/atom, seen along a (left) and along b (right), with its conventional cell outlined. Polyhedra are drawn round Mo, and the bonds of Sr and Eu are left out.

S12, with 60 atoms in the cell that was calculated:
P1; a 7.661, b 9.046, c 12.371, α 75.6, β 85.7, γ 66.6
Sr 0.437 0.495 0.834
Sr 0.050 0.632 0.337
Eu 0.551 0.192 0.162
Eu 0.587 0.823 0.156
Mn 0.501 0.513 0.236
Mo 0.632 0.199 0.442
Mo 0.163 0.544 0.057
Mo 0.355 0.126 0.531
Mo 0.883 0.802 0.966
Mo 0.637 0.924 0.431
Mo 0.162 0.187 0.039
Mo 0.364 0.752 0.559
Mo 0.859 0.449 0.962
Mo 0.637 0.555 0.461
Mo 0.145 0.845 0.053
Mo 0.358 0.474 0.560
Mo 0.885 0.146 0.961
Pb 0.002 0.015 0.669
Pb 0.522 0.143 0.814
Pb 0.964 0.320 0.311
Pb 0.849 0.726 0.692
Pb 0.439 0.837 0.852
Pb 0.168 0.954 0.304
Pb 0.001 0.359 0.681
O 0.709 0.267 0.283
O 0.300 0.435 0.197
O 0.230 0.110 0.685
O 0.738 0.891 0.813
O 0.687 0.344 0.021
O 0.189 0.362 0.499
O 0.332 0.969 0.004
O 0.830 0.980 0.483
O 0.532 0.207 0.595
O 0.044 0.276 0.880
O 0.438 0.154 0.366
O 0.003 0.056 0.121
O 0.718 0.918 0.281
O 0.337 0.070 0.183
O 0.257 0.765 0.701
O 0.722 0.574 0.823
O 0.698 0.012 0.018
O 0.198 0.014 0.503
O 0.339 0.647 0.995
O 0.804 0.659 0.483
O 0.542 0.872 0.591
O 0.034 0.942 0.890
O 0.462 0.800 0.401
O 0.974 0.725 0.132
O 0.730 0.573 0.292
O 0.312 0.751 0.202
O 0.254 0.435 0.701
O 0.732 0.244 0.817
O 0.702 0.683 0.016
O 0.173 0.697 0.498
O 0.328 0.320 0.003
O 0.804 0.317 0.486
O 0.558 0.523 0.629
O 0.033 0.600 0.908
O 0.457 0.465 0.405
O 0.004 0.387 0.105
Sr has 9 O at 2.49–2.99 Å; Eu has 8 O at 2.28–2.75 Å; Mn has 5 O at 2.02–2.24 Å; Mo has 6 O at 1.87–2.22 Å; Pb has 2 to 7 O at 2.14–2.79 Å (uncounted ones from 2.62); Mo–Mo contacts of 2.51–2.68 Å.
Volume 12.70 Å³/atom. Energy +3.6 meV/atom.
By those neighbours, no two Sr share an anion; the Eu polyhedra share faces with one another and form isolated groups; no two Mn share an anion; the Mo polyhedra share edges with one another and form chains; the Pb polyhedra share corners and edges with one another and form isolated groups. All the bonds between cations and anions together form a three-dimensional network.

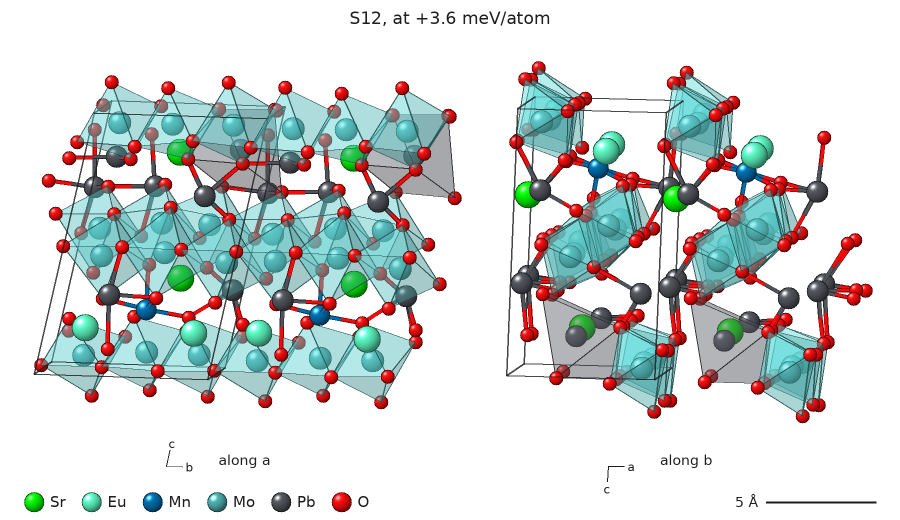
S12, at +3.6 meV/atom, seen along a (left) and along b (right), with its conventional cell outlined. Polyhedra are drawn round Mo and Pb where four to nine neighbours enclose it, and the bonds of Sr and Eu are left out.

S13, with 60 atoms in the cell that was calculated:
P1; a 7.747, b 9.017, c 12.398, α 75.4, β 86.5, γ 67.4
Sr 0.420 0.855 0.829
Sr 0.426 0.505 0.825
Eu 0.561 0.187 0.169
Eu 0.585 0.829 0.157
Mn 0.497 0.514 0.243
Mo 0.631 0.198 0.447
Mo 0.171 0.542 0.054
Mo 0.358 0.129 0.535
Mo 0.881 0.808 0.968
Mo 0.609 0.916 0.445
Mo 0.167 0.193 0.031
Mo 0.374 0.773 0.552
Mo 0.856 0.462 0.961
Mo 0.620 0.564 0.461
Mo 0.168 0.827 0.050
Mo 0.351 0.488 0.556
Mo 0.866 0.180 0.955
Pb 0.007 0.016 0.657
Pb 0.523 0.149 0.811
Pb 0.962 0.334 0.324
Pb 0.846 0.731 0.699
Pb 0.166 0.966 0.298
Pb 0.006 0.369 0.669
Pb 0.993 0.683 0.349
O 0.705 0.270 0.290
O 0.325 0.431 0.184
O 0.229 0.115 0.688
O 0.734 0.899 0.817
O 0.691 0.348 0.028
O 0.186 0.368 0.502
O 0.325 0.983 0.991
O 0.815 0.983 0.488
O 0.530 0.216 0.597
O 0.030 0.301 0.875
O 0.433 0.153 0.371
O 0.016 0.050 0.101
O 0.717 0.920 0.283
O 0.338 0.075 0.176
O 0.254 0.776 0.703
O 0.704 0.589 0.829
O 0.706 0.017 0.019
O 0.188 0.027 0.500
O 0.335 0.655 0.980
O 0.798 0.664 0.488
O 0.538 0.884 0.614
O 0.026 0.956 0.904
O 0.451 0.805 0.384
O 0.995 0.716 0.131
O 0.719 0.580 0.294
O 0.323 0.756 0.188
O 0.257 0.438 0.698
O 0.730 0.255 0.818
O 0.710 0.691 0.021
O 0.170 0.709 0.500
O 0.329 0.323 0.996
O 0.799 0.323 0.489
O 0.552 0.538 0.627
O 0.023 0.610 0.907
O 0.451 0.469 0.407
O 0.015 0.387 0.103
Sr has 7 O at 2.43–2.75 Å; Eu has 7 or 8 O at 2.30–2.67 Å; Mn has 5 O at 2.01–2.19 Å; Mo has 6 O at 1.87–2.24 Å; Pb has 3 or 4 O at 2.18–2.64 Å (uncounted ones from 2.69); Mo–Mo contacts of 2.53–2.72 Å.
Volume 12.88 Å³/atom. Energy +3.7 meV/atom.
By those neighbours, the Sr polyhedra share faces with one another and form isolated groups; the Eu polyhedra share faces with one another and form isolated groups; no two Mn share an anion; the Mo polyhedra share edges with one another and form chains; the Pb polyhedra share corners with one another and form isolated groups. All the bonds between cations and anions together form a three-dimensional network.

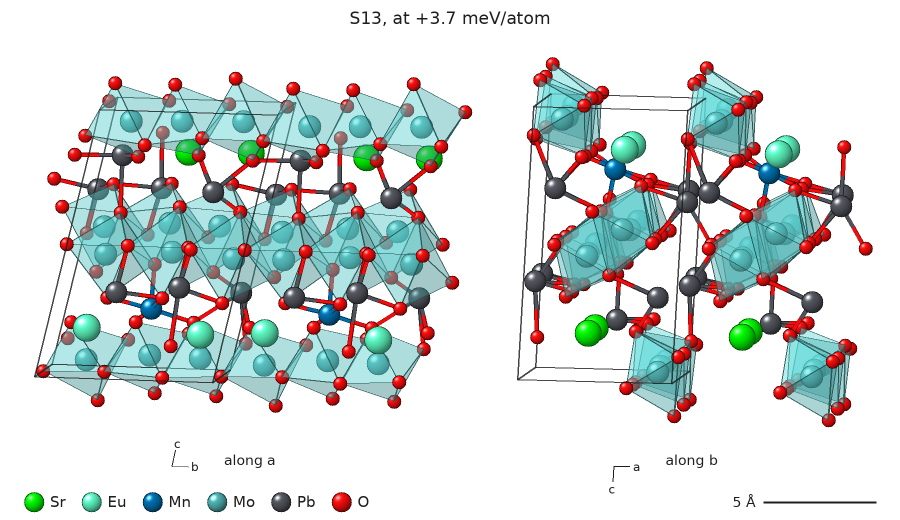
S13, at +3.7 meV/atom, seen along a (left) and along b (right), with its conventional cell outlined. Polyhedra are drawn round Mo, and the bonds of Sr and Eu are left out.

S14, with 60 atoms in the cell that was calculated:
P1; a 7.680, b 9.030, c 12.386, α 75.5, β 85.2, γ 66.6
Sr 0.446 0.495 0.839
Sr 0.052 0.629 0.342
Eu 0.554 0.190 0.166
Eu 0.591 0.820 0.159
Mn 0.504 0.511 0.241
Mo 0.631 0.198 0.445
Mo 0.170 0.542 0.061
Mo 0.355 0.125 0.535
Mo 0.890 0.798 0.971
Mo 0.638 0.921 0.435
Mo 0.168 0.185 0.043
Mo 0.363 0.750 0.564
Mo 0.865 0.448 0.968
Mo 0.638 0.553 0.466
Mo 0.151 0.843 0.058
Mo 0.358 0.472 0.567
Mo 0.892 0.144 0.966
Pb 0.985 0.028 0.659
Pb 0.533 0.136 0.828
Pb 0.965 0.319 0.313
Pb 0.848 0.727 0.702
Pb 0.391 0.867 0.836
Pb 0.171 0.951 0.308
Pb 0.000 0.360 0.690
O 0.711 0.265 0.287
O 0.305 0.433 0.201
O 0.225 0.108 0.689
O 0.749 0.891 0.819
O 0.693 0.342 0.027
O 0.190 0.360 0.505
O 0.335 0.970 0.005
O 0.829 0.979 0.486
O 0.533 0.204 0.599
O 0.050 0.274 0.885
O 0.439 0.152 0.371
O 0.008 0.055 0.126
O 0.719 0.915 0.286
O 0.341 0.068 0.187
O 0.250 0.768 0.705
O 0.732 0.570 0.829
O 0.703 0.011 0.022
O 0.196 0.014 0.507
O 0.343 0.647 0.997
O 0.804 0.657 0.486
O 0.539 0.872 0.595
O 0.045 0.940 0.895
O 0.463 0.797 0.406
O 0.981 0.723 0.137
O 0.732 0.571 0.297
O 0.317 0.750 0.206
O 0.257 0.432 0.707
O 0.740 0.241 0.822
O 0.718 0.676 0.025
O 0.174 0.693 0.504
O 0.335 0.317 0.007
O 0.804 0.313 0.490
O 0.557 0.522 0.634
O 0.041 0.597 0.913
O 0.459 0.463 0.411
O 0.010 0.385 0.110
Sr has 9 O at 2.48–3.00 Å; Eu has 7 or 8 O at 2.28–2.61 Å; Mn has 5 O at 2.02–2.24 Å; Mo has 6 O at 1.86–2.22 Å; Pb has 2 to 6 O at 2.14–2.83 Å (uncounted ones from 2.59); Mo–Mo contacts of 2.52–2.68 Å.
Volume 12.72 Å³/atom. Energy +3.8 meV/atom.
By those neighbours, no two Sr share an anion; the Eu polyhedra share faces with one another and form isolated groups; no two Mn share an anion; the Mo polyhedra share edges with one another and form chains; the Pb polyhedra share corners and edges with one another and form isolated groups. All the bonds between cations and anions together form a three-dimensional network.

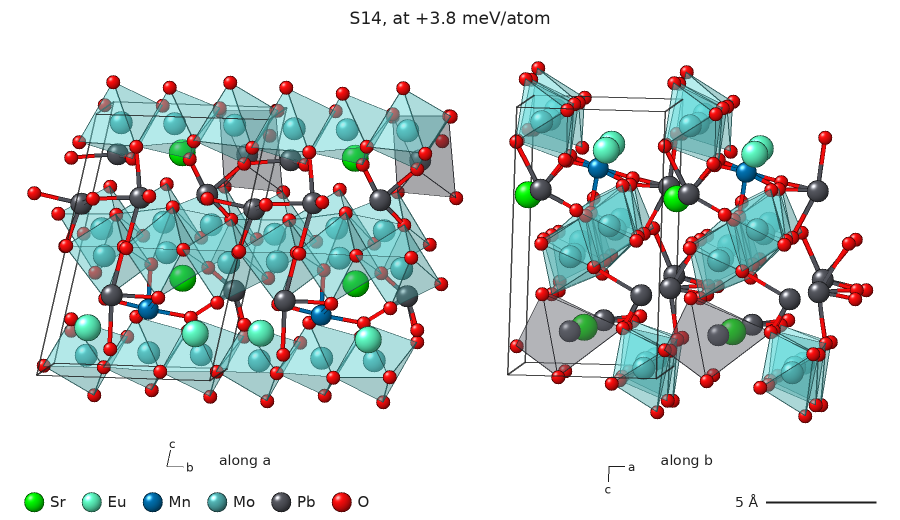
S14, at +3.8 meV/atom, seen along a (left) and along b (right), with its conventional cell outlined. Polyhedra are drawn round Mo and Pb where four to nine neighbours enclose it, and the bonds of Sr and Eu are left out.

S414, with 60 atoms in the cell that was calculated:
P1; a 7.735, b 8.994, c 12.752, α 76.2, β 80.7, γ 67.2
Sr 0.097 0.598 0.337
Sr 0.425 0.492 0.821
Eu 0.556 0.185 0.171
Eu 0.594 0.783 0.183
Mn 0.582 0.732 0.929
Mo 0.604 0.214 0.426
Mo 0.205 0.517 0.066
Mo 0.324 0.138 0.520
Mo 0.925 0.777 0.990
Mo 0.618 0.927 0.426
Mo 0.200 0.162 0.041
Mo 0.339 0.754 0.552
Mo 0.909 0.424 0.974
Mo 0.626 0.559 0.458
Mo 0.198 0.800 0.064
Mo 0.330 0.476 0.561
Mo 0.907 0.151 0.968
Pb 0.903 0.081 0.606
Pb 0.562 0.103 0.871
Pb 0.933 0.717 0.724
Pb 0.311 0.925 0.778
Pb 0.154 0.952 0.302
Pb 0.948 0.376 0.698
Pb 0.955 0.321 0.296
O 0.723 0.245 0.282
O 0.303 0.418 0.198
O 0.158 0.131 0.668
O 0.774 0.857 0.855
O 0.730 0.321 0.044
O 0.167 0.368 0.500
O 0.386 0.929 0.003
O 0.489 0.892 0.578
O 0.493 0.214 0.583
O 0.090 0.256 0.885
O 0.425 0.152 0.361
O 0.034 0.024 0.108
O 0.706 0.915 0.281
O 0.343 0.054 0.182
O 0.218 0.769 0.705
O 0.764 0.548 0.846
O 0.726 0.004 0.030
O 0.167 0.014 0.494
O 0.380 0.625 0.987
O 0.778 0.668 0.476
O 0.798 0.993 0.471
O 0.078 0.926 0.917
O 0.448 0.793 0.395
O 0.009 0.697 0.145
O 0.758 0.565 0.304
O 0.310 0.740 0.203
O 0.215 0.448 0.702
O 0.780 0.225 0.835
O 0.754 0.639 0.049
O 0.152 0.691 0.506
O 0.377 0.300 0.006
O 0.783 0.315 0.481
O 0.527 0.533 0.621
O 0.076 0.575 0.919
O 0.452 0.464 0.407
O 0.041 0.366 0.108
Sr has 8 O at 2.50–2.94 Å; Eu has 5 or 8 O at 2.26–2.57 Å; Mn has 5 O at 2.00–2.17 Å; Mo has 6 O at 1.84–2.23 Å; Pb has 3 to 5 O at 2.10–2.67 Å (uncounted ones from 2.71); Mo–Mo contacts of 2.49–2.72 Å.
Volume 13.19 Å³/atom. Energy +10.1 meV/atom.
By those neighbours, no two Sr share an anion; the Eu polyhedra share edges with one another and form isolated groups; no two Mn share an anion; the Mo polyhedra share edges with one another and form chains; the Pb polyhedra share corners and edges with one another and form chains. All the bonds between cations and anions together form a three-dimensional network.

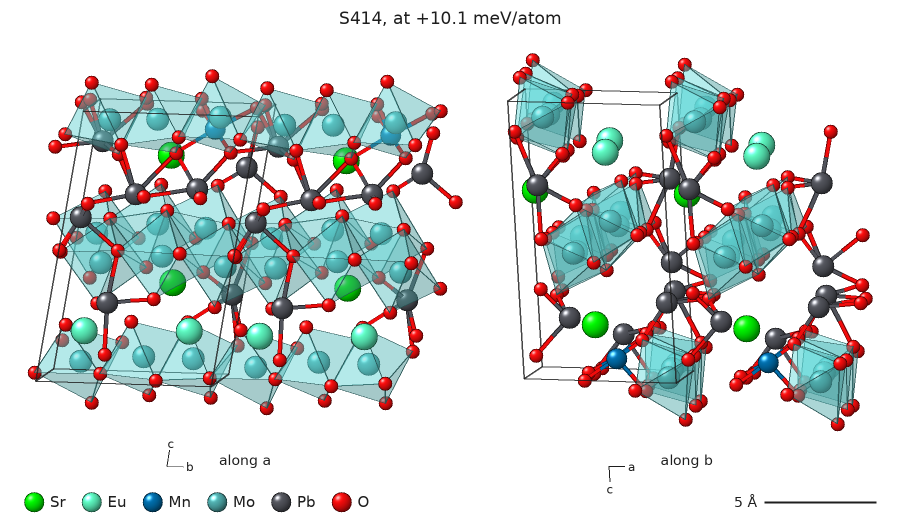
S414, at +10.1 meV/atom, seen along a (left) and along b (right), with its conventional cell outlined. Polyhedra are drawn round Mo, and the bonds of Sr and Eu are left out.

S627, with 60 atoms in the cell that was calculated:
Imm2; a 7.907, b 7.920, c 23.734, α 90.0, β 90.0, γ 90.0
Sr 2a 0.500 0.500 0.001
Sr 2b 0.000 0.500 0.168
Eu 2b 0.000 0.500 0.001
Eu 2b 0.500 0.000 0.171
Mn 2a 0.000 0.000 0.001
Mo 8e 0.248 0.749 0.083
Mo 8e 0.750 0.251 0.419
Mo 8e 0.750 0.249 0.250
Pb 2a 0.000 0.000 0.334
Pb 2b 0.500 0.000 0.339
Pb 2a 0.000 0.000 0.161
Pb 2b 0.500 0.000 0.003
Pb 2a 0.500 0.500 0.342
Pb 2a 0.500 0.500 0.170
Pb 2b 0.000 0.500 0.332
O 4d 0.000 0.286 0.419
O 4d 0.500 0.789 0.083
O 4c 0.259 0.000 0.256
O 4c 0.210 0.000 0.409
O 4d 0.000 0.709 0.084
O 4d 0.000 0.754 0.250
O 8e 0.252 0.718 0.001
O 8e 0.752 0.776 0.166
O 4c 0.690 0.500 0.433
O 4c 0.194 0.000 0.068
O 4d 0.500 0.255 0.249
O 4d 0.500 0.206 0.417
O 8e 0.252 0.276 0.335
O 4c 0.715 0.500 0.092
O 4c 0.760 0.500 0.242
Sr has 12 O at 2.58–3.01 Å; Eu has 8 or 10 O at 2.57–2.77 Å; Mn has 4 O at 2.21–2.22 Å; Mo has 6 O at 1.96–2.06 Å; Pb has 6 to 12 O at 2.44–3.13 Å (uncounted ones from 2.95).
Volume 12.39 Å³/atom. Energy +20.6 meV/atom.
By those neighbours, the Sr polyhedra share corners with one another and form chains; no two Eu share an anion; no two Mn share an anion; the Mo polyhedra share corners with one another and form a three-dimensional network; the Pb polyhedra share corners, edges and faces with one another and form a three-dimensional network. All the bonds between cations and anions together form a three-dimensional network.

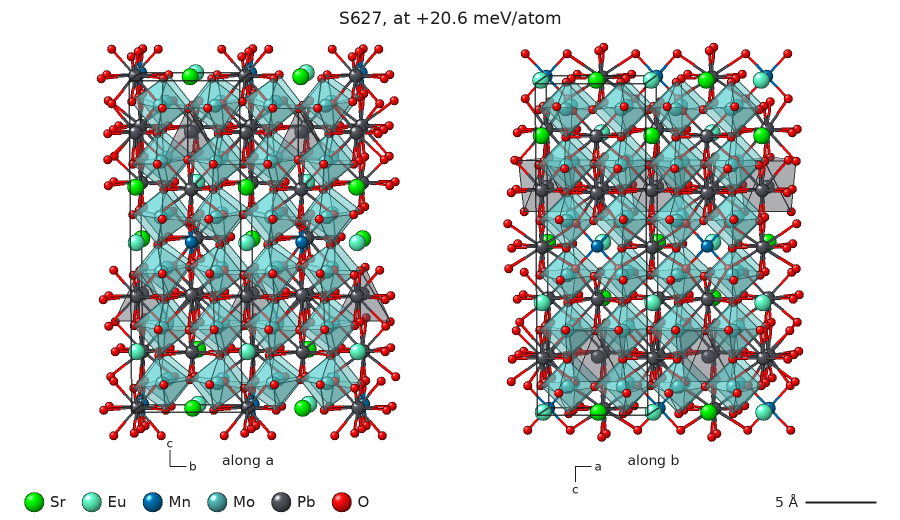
S627, at +20.6 meV/atom, seen along a (left) and along b (right), with its conventional cell outlined. Polyhedra are drawn round Mo and Pb where four to nine neighbours enclose it, and the bonds of Sr and Eu are left out.

S1396, with 60 atoms in the cell that was calculated:
P1; a 7.931, b 9.702, c 11.199, α 106.8, β 90.0, γ 114.1
Sr 0.923 0.832 0.580
Sr 0.093 0.169 0.918
Eu 0.743 0.493 0.242
Eu 0.743 0.499 0.755
Mn 0.199 0.523 0.275
Mo 0.996 0.499 0.503
Mo 0.339 0.171 0.167
Mo 0.166 0.832 0.831
Mo 0.502 0.500 0.003
Mo 0.670 0.834 0.832
Mo 0.004 0.501 0.001
Mo 0.836 0.166 0.668
Mo 0.164 0.834 0.332
Mo 0.332 0.165 0.666
Mo 0.667 0.826 0.330
Mo 0.504 0.498 0.496
Mo 0.837 0.168 0.167
Pb 0.583 0.160 0.912
Pb 0.587 0.164 0.417
Pb 0.260 0.505 0.757
Pb 0.414 0.834 0.089
Pb 0.421 0.824 0.574
Pb 0.086 0.176 0.416
Pb 0.922 0.840 0.084
O 0.595 0.180 0.145
O 0.601 0.658 0.169
O 0.749 0.497 0.524
O 0.736 0.005 0.494
O 0.056 0.652 0.901
O 0.623 0.673 0.424
O 0.268 0.009 0.760
O 0.708 0.985 0.238
O 0.596 0.189 0.671
O 0.887 0.317 0.343
O 0.740 0.472 0.999
O 0.408 0.342 0.829
O 0.265 0.523 0.998
O 0.230 0.993 0.003
O 0.386 0.773 0.324
O 0.444 0.339 0.329
O 0.731 0.987 0.738
O 0.290 0.009 0.257
O 0.945 0.346 0.598
O 0.395 0.328 0.078
O 0.251 0.503 0.458
O 0.562 0.657 0.669
O 0.418 0.832 0.849
O 0.071 0.682 0.158
O 0.918 0.834 0.815
O 0.925 0.317 0.843
O 0.073 0.143 0.666
O 0.106 0.679 0.658
O 0.391 0.326 0.575
O 0.984 0.371 0.121
O 0.611 0.672 0.923
O 0.041 0.649 0.400
O 0.932 0.864 0.336
O 0.257 0.986 0.505
O 0.081 0.155 0.187
O 0.779 0.017 0.993
Sr has 12 O at 2.56–3.05 Å; Eu has 10 or 12 O at 2.55–3.08 Å (uncounted ones from 3.12); Mn has 4 O at 2.14–2.30 Å; Mo has 6 O at 1.95–2.08 Å; Pb has 9 to 12 O at 2.48–3.11 Å (uncounted ones from 2.98).
Volume 12.44 Å³/atom. Energy +23.7 meV/atom.
By those neighbours, the Sr polyhedra share faces with one another and form isolated groups; the Eu polyhedra share corners with one another and form isolated groups; no two Mn share an anion; the Mo polyhedra share corners with one another and form a three-dimensional network; the Pb polyhedra share corners, edges and faces with one another and form a three-dimensional network. All the bonds between cations and anions together form a three-dimensional network.

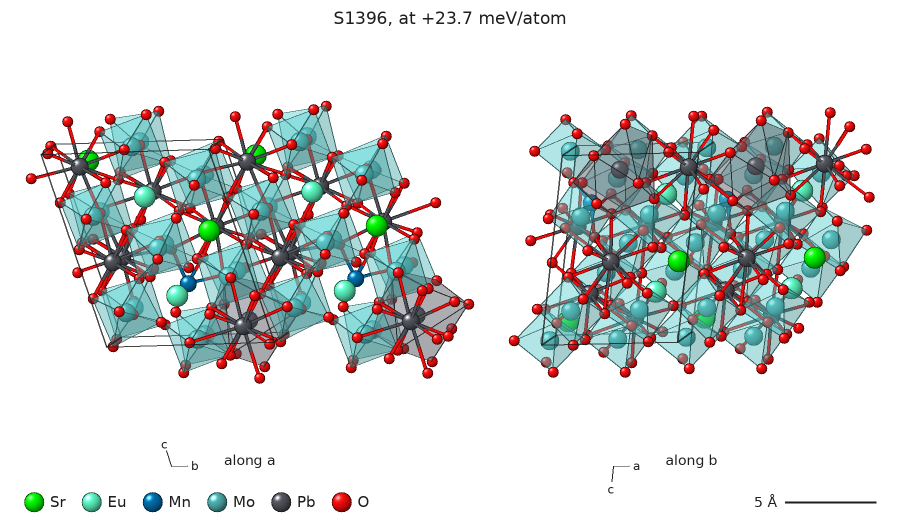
S1396, at +23.7 meV/atom, seen along a (left) and along b (right), with its conventional cell outlined. Polyhedra are drawn round Mo and Pb where four to nine neighbours enclose it, and the bonds of Sr and Eu are left out.

The lowest state's formation energy from the elements is -1.945 eV per atom. It lies at +120.0 meV/atom against the lowest mixture of the competing phases that were tried. At 0 K in this potential, Sr2Eu2MnMo12Pb7O36 is unstable against decomposition into MoO2, Mn2Mo3O8, MoPbO4, SrMoO4, Eu2MoO6 and Pb. In this potential, at 100 K Sr2Eu2MnMo12Pb7O36 is unstable, and would split into Eu2MoO6, Mn2Mo3O8, MoO2, MoPbO4, Pb and SrMoO4; at 200, 300 and 450 K it is unstable, and would split into Eu2MoO6, Mn2Mo3O8, MoO2, Pb, SrMo4Pb3O16 and SrMoO4; at 600, 750 and 900 K it is unstable, and would split into EuMoO4, Mn2Mo3O8, MoO2, Pb, SrMo4Pb3O16 and SrMoO4.
